# Surface energies, cleavage and equilibrium shape: Fe5Ni4O2F14, polymorph F1

The nominal charges in Fe5Ni4O2F14 are Fe +2, Ni +2, O -2 and F -1.

## Set-up

The slabs are cut from F1-420, the ordering of polymorph F1 that stands for the most weight at 300 K, 56%. All the spins start parallel. No other order or filling of the orbitals was tried in the slabs. U is 2 eV on Fe and 2.5 eV on Ni, as calculated for this crystal. The crystal's cell and atoms were relaxed without U, and are kept. Miller indices refer to the conventional P1 cell with a = 5.854, b = 5.854 and c = 18.373 Å, α = 91.1°, β = 94.1° and γ = 115.4°.

A face's energy γ is what it costs to make a unit of its area, found from a slab with two faces: γ = (E_slab − N e_crystal)/2A, where the slab has N atoms and A is the area of one side. It sets which faces a crystal shows, where it cleaves, and how much small particles or thin films pay for their surface.

The many faces and cuts are ranked first in PET-OMat, an open machine-learned potential trained on PBE and PBE+U, with the D3 dispersion correction added. D3 alone treats Ni as Cu and Fe as Cu. The faces tried are the lattice's densest planes and those whose planes of atoms lie furthest apart. Each is cut between every two planes of atoms, through a plane whose atoms can be shared between the two sides, and along the path that breaks the weakest bonds, which needn't be flat. Every slab has the crystal's own composition. The lowest cuts are relaxed with their middle held, first in their own symmetry and then after a random shake of 0.1 Å.

## The ranking in PET-OMat

| Face | Spacing of lattice planes (Å) | Widest empty space between planes of atoms (Å) | Faces of its kind, with their opposites |
| --- | --- | --- | --- |
| (001) | 18.30 | 1.22 | 2 |
| (010) | 5.28 | 0.32 | 2 |
| (100) | 5.27 | 0.43 | 2 |
| (1 0 −1) | 5.18 | 0.30 | 2 |
| (0 1 −1) | 5.15 | 0.42 | 2 |
| (011) | 5.00 | 0.34 | 2 |
| (1 −1 0) | 4.95 | 0.48 | 2 |
| (101) | 4.95 | 0.28 | 2 |
| (−1 1 1) | 4.81 | 0.58 | 2 |
| (1 0 −2) | 4.75 | 0.26 | 2 |
| (2 2 −1) | 1.56 | 1.29 | 2 |
| (−4 2 1) | 1.46 | 1.12 | 2 |
| (1 −2 0) | 2.92 | 1.09 | 2 |
| (1 −1 2) | 4.29 | 0.74 | 2 |

(2 2 −1) and (−4 2 1) gave no usable slab, being too large or rejected as below.

For the cuts that were relaxed the program returned the following, with energies in J/m². Each relaxation has at most 90 steps, and a shake is kept only if it gains over 0.02 J/m² and 4%. A result is rejected if an atom moves over 3 Å, atoms come too close, the slab swells by 2.4 Å or its surface energy falls below −0.03 J/m², which may also drop a real reconstruction. Broken bonds are counted for one surface cell, whose area is given. A bond's cutoff is put in the widest gap among that pair's distances in the crystal, between 1.15 and 1.4 times the shortest, which gives 2.53 Å for Ni–F, 2.54 Å for Fe–F, 2.55 Å for Fe–O and 2.55 Å for Ni–O.

| Face | Atoms | Area (Å²) | Like sides | Broken bonds | Largest move (Å) | As cut | Relaxed | Shaken |
| --- | --- | --- | --- | --- | --- | --- | --- | --- |
| (001) | 50 | 30.9 | no | 3 Fe–F, 1 Ni–F | 1.21 | 0.964 | 0.660 | 0.660 |
| (001) | 50 | 30.9 | no | 3 Fe–F, 1 Ni–F | 0.74 | 0.990 | 0.726 | 0.726 |
| (001) | 50 | 30.9 | no | 3 Fe–F, 1 Ni–F | 0.59 | 0.991 | 0.748 | 0.748 |
| (1 −1 2) | 150 | 131.9 | no | 7 Ni–F, 9 Fe–F | 1.13 | 1.069 | 0.792 | 0.792 |
| (1 −1 2) | 150 | 131.9 | no | 10 Fe–F, 6 Ni–F | 1.28 | 1.069 | 0.793 | 0.793 |
| (001) | 50 | 30.9 | no | 2 Ni–F, 2 Fe–F | 0.42 | 1.001 | 0.821 | 0.821 |
| (1 0 −1) | 100 | 109.2 | no | 5 Ni–F, 9 Fe–F, 1 Fe–O, 3 Ni–O | 0.53 | 0.978 | 0.838 | 0.838 |
| (010) | 100 | 107.3 | no | 7 Ni–F, 9 Fe–F, 2 Fe–O, 2 Ni–O | 2.45 | 1.188 | 0.860 | 0.860 |
| (010) | 100 | 107.3 | no | 9 Fe–F, 6 Ni–F, 2 Fe–O, 2 Ni–O | 1.64 | 1.182 | 0.902 | 0.902 |
| (1 −1 0) | 100 | 114.5 | no | 7 Ni–F, 9 Fe–F | 0.50 | 1.123 | 0.924 | 0.924 |
| (011) | 100 | 113.3 | no | 7 Fe–F, 8 Ni–F, 2 Fe–O, 2 Ni–O | 1.07 | 1.119 | 0.933 | 0.933 |
| (1 −1 0) | 100 | 114.5 | no | 8 Ni–F, 8 Fe–F | 0.52 | 1.128 | 0.933 | 0.933 |
| (1 −1 0) | 200 | 229.0 | no | 16 Ni–F, 6 Ni–O, 18 Fe–F | 1.93 | 1.239 | 0.949 | 0.949 |
| (1 −1 0) | 100 | 114.5 | no | 8 Ni–F, 3 Ni–O, 9 Fe–F | 1.93 | 1.239 | 0.949 | 0.949 |
| (1 −2 0) | 200 | 194.1 | no | 17 Fe–F, 2 Fe–O, 2 Ni–O, 13 Ni–F | 1.02 | 1.236 | 0.951 | 0.951 |
| (011) | 100 | 113.3 | no | 10 Fe–F, 5 Ni–F, 2 Fe–O, 2 Ni–O | 0.87 | 1.156 | 0.958 | 0.958 |
| (1 −2 0) | 200 | 194.1 | no | 17 Fe–F, 13 Ni–F, 2 Fe–O, 2 Ni–O | 1.01 | 1.255 | 0.962 | 0.962 |
| (011) | 100 | 113.3 | no | 10 Fe–F, 5 Ni–F, 2 Fe–O, 2 Ni–O | 0.56 | 1.186 | 0.966 | 0.966 |
| (010) | 100 | 107.3 | no | 6 Ni–F, 9 Fe–F, 2 Ni–O, 2 Fe–O | 0.68 | 1.213 | 0.966 | 0.966 |
| (1 −2 0) | 200 | 194.1 | no | 16 Fe–F, 4 Fe–O, 14 Ni–F, 2 Ni–O | 0.93 | 1.336 | 0.967 | 0.967 |
| (1 −1 0) | 100 | 114.5 | no | 5 Ni–F, 12 Fe–F, 3 Ni–O | 0.55 | 1.226 | 0.976 | 0.976 |
| (100) | 100 | 107.5 | no | 10 Fe–F, 6 Ni–F, 1 Ni–O, 3 Fe–O | 2.29 | 1.448 | 0.978 | 0.978 |
| (010) | 100 | 107.3 | no | 7 Ni–F, 1 Ni–O, 9 Fe–F, 3 Fe–O | 1.08 | 1.222 | 1.001 | 1.001 |
| (100) | 100 | 107.5 | no | 9 Fe–F, 7 Ni–F, 3 Ni–O, 1 Fe–O | 1.28 | 1.402 | 1.022 | 1.022 |
| (1 −2 0) | 200 | 194.1 | no | 11 Ni–F, 19 Fe–F, 1 Fe–O, 5 Ni–O | 0.81 | 1.360 | 1.029 | 1.029 |
| (1 0 −1) | 100 | 109.2 | no | 9 Ni–F, 7 Fe–F, 1 Fe–O, 3 Ni–O | 1.03 | 1.325 | 1.032 | 1.032 |
| (1 0 −2) | 100 | 119.2 | no | 13 Fe–F, 3 Ni–F, 1 Fe–O, 3 Ni–O | 0.95 | 1.313 | 1.035 | 1.035 |
| (010) | 200 | 214.5 | no | 13 Ni–F, 3 Ni–O, 18 Fe–F, 6 Fe–O | 2.37 | 1.322 | 1.037 | 1.037 |
| (−1 1 1) | 100 | 117.7 | no | 8 Ni–F, 8 Fe–F | 0.44 | 1.192 | 1.037 | 1.037 |
| (1 −1 2) | 150 | 131.9 | no | 9 Ni–F, 10 Fe–F | 0.98 | 1.378 | 1.052 | 1.051 |
| (100) | 200 | 215.1 | no | 22 Fe–F, 11 Ni–F, 2 Ni–O, 6 Fe–O | 2.29 | 1.617 | 1.069 | 1.069 |
| (0 1 −1) | 100 | 110.0 | no | 12 Fe–F, 5 Ni–F, 2 Ni–O, 2 Fe–O | 1.52 | 1.390 | 1.094 | 1.094 |
| (1 0 −2) | 200 | 238.4 | no | 11 Fe–F, 24 Ni–F, 6 Fe–O, 2 Ni–O | 1.96 | 1.501 | 1.095 (cut to 40 steps, as more were rejected) | rejected |
| (1 0 −2) | 200 | 238.4 | no | 11 Fe–F, 24 Ni–F, 6 Fe–O, 2 Ni–O | 2.06 | 1.510 | 1.105 | 1.105 |
| (−1 1 1) | 100 | 117.7 | no | 8 Ni–F, 14 Fe–F | 2.07 | 1.648 | 1.105 | 1.105 |
| (−1 1 1) | 100 | 117.7 | no | 8 Ni–F, 14 Fe–F | 1.95 | 1.649 | 1.111 | 1.111 |
| (1 0 −2) | 100 | 119.2 | no | 6 Ni–F, 10 Fe–F, 1 Fe–O, 3 Ni–O | 1.18 | 1.377 | 1.120 | 1.120 |
| (1 0 −2) | 100 | 119.2 | no | 5 Fe–F, 12 Ni–F, 3 Fe–O, 1 Ni–O | 0.76 | 1.508 | 1.124 | 1.124 |
| (011) | 100 | 113.3 | no | 10 Ni–F, 7 Fe–F, 2 Ni–O, 2 Fe–O | 2.73 | 1.600 | 1.129 | 1.129 |
| (100) | 100 | 107.5 | no | 9 Ni–F, 7 Fe–F, 1 Fe–O, 3 Ni–O | 0.66 | 1.426 | 1.134 | 1.132 |
| (011) | 200 | 226.6 | no | 14 Fe–F, 4 Fe–O, 21 Ni–F, 4 Ni–O | 1.61 | 1.632 | 1.139 | 1.139 |
| (1 0 −2) | 100 | 119.2 | no | 3 Ni–F, 13 Fe–F, 1 Fe–O, 3 Ni–O | 0.60 | 1.421 | 1.148 | 1.107 |
| (1 0 −1) | 100 | 109.2 | no | 14 Fe–F, 3 Fe–O, 4 Ni–F, 1 Ni–O | 1.35 | 1.688 | 1.149 | 1.149 |
| (1 0 −1) | 200 | 218.4 | no | 28 Fe–F, 6 Fe–O, 8 Ni–F, 2 Ni–O | 2.68 | 1.762 | 1.151 | 1.151 |
| (0 1 −1) | 100 | 110.0 | no | 13 Fe–F, 4 Ni–F, 2 Ni–O, 2 Fe–O | 2.09 | 1.658 | 1.163 | 1.163 |
| (101) | 100 | 114.5 | no | 12 Fe–F, 6 Ni–F, 3 Ni–O, 1 Fe–O | 1.79 | 1.786 | 1.168 | 1.168 |
| (101) | 100 | 114.5 | no | 3 Ni–O, 1 Fe–O, 9 Ni–F, 9 Fe–F | 1.55 | 1.538 | 1.171 | 1.171 |
| (101) | 100 | 114.5 | no | 13 Fe–F, 5 Ni–F, 3 Ni–O, 1 Fe–O | 1.41 | 1.570 | 1.183 | 1.183 |
| (101) | 100 | 114.5 | no | 3 Ni–O, 1 Fe–O, 9 Ni–F, 9 Fe–F | 0.84 | 1.506 | 1.192 | 1.173 |
| (011) | 200 | 226.6 | no | 14 Fe–F, 4 Fe–O, 21 Ni–F, 4 Ni–O | 1.26 | 1.645 | 1.216 | 1.215 |
| (0 1 −1) | 200 | 220.0 | no | 30 Fe–F, 8 Ni–F, 6 Ni–O, 3 Fe–O | 2.99 | 2.086 | 1.379 (cut to 40 steps, as more were rejected) | 1.293 |
| (001) | 50 | 30.9 | no | 1 Ni–F, 4 Fe–F | 1.25 | 1.708 | 1.306 | 1.306 |
| (0 1 −1) | 100 | 110.0 | no | 16 Fe–F, 3 Ni–F, 2 Ni–O, 2 Fe–O | 1.60 | 2.045 | 1.328 | 1.297 |
| (0 1 −1) | 100 | 110.0 | no | 12 Ni–F, 7 Fe–F, 2 Ni–O, 2 Fe–O | 2.45 | 2.086 | 1.385 | 1.385 |
| (−1 1 1) | 100 | 117.7 | no | 8 Ni–F, 12 Fe–F | 1.49 | 1.856 | 1.455 (cut to 15 steps, as more were rejected) | rejected |
| (101) | 100 | 114.5 | no | 10 Ni–F, 8 Fe–F, 2 Ni–O, 3 Fe–O | 2.05 | 1.957 | 1.498 | 1.498 |
| (101) | 200 | 229.0 | no | 21 Ni–F, 16 Fe–F, 4 Ni–O, 6 Fe–O | 2.69 | 2.030 | 1.520 (cut to 40 steps, as more were rejected) | rejected |
| (001) | 50 | 30.9 | no | 1 Ni–F, 2 Ni–O, 1 Fe–F, 2 Fe–O | 1.09 | 2.421 | 1.896 | 1.883 |

A face's best cut is its lowest, though a tie within 5% goes to one with like sides, and then to the one with fewest atoms. The whole ranking took 27 minutes on a machine with 16 CPU cores.

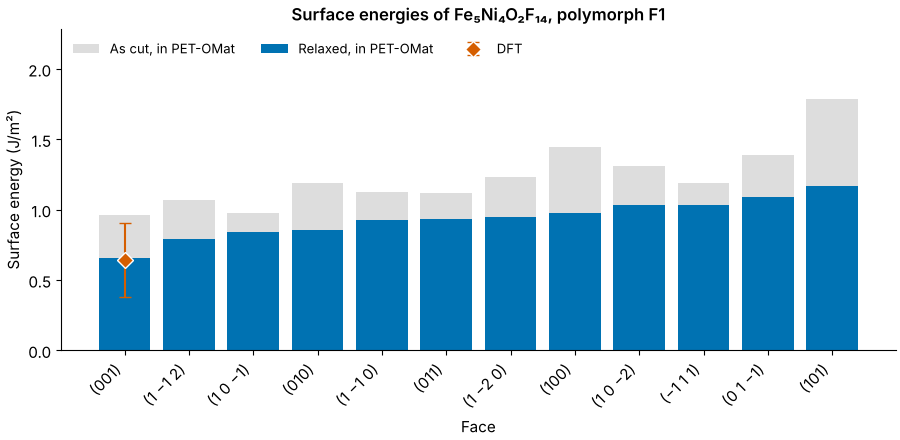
The energy of each face's best cut, before and after relaxing in PET-OMat, and in DFT for the faces that were run there, with their numerical errors where those are larger than the markers. The DFT point is probably too low, as it is measured from a run of the crystal that lost a Ni moment.

## The equilibrium shape

By Wulff's construction, the shape of least surface energy for its volume has each face at a distance from the centre in proportion to its γ. A face whose plane lies outside the others' doesn't appear. Where a slab's sides differ, both get their mean energy.

| Face | γ (J/m²) | Share of the area |
| --- | --- | --- |
| (001) | 0.660 | 33% |
| (1 −1 2) | 0.792 | 15% |
| (1 0 −1) | 0.838 | 20% |
| (010) | 0.860 | 15% |
| (1 −1 0) | 0.924 | 5% |
| (011) | 0.933 | 5% |
| (1 −2 0) | 0.951 | 3% |
| (100) | 0.978 | 2% |
| (1 0 −2) | 1.035 | none |
| (−1 1 1) | 1.037 | 1% |
| (0 1 −1) | 1.094 | none |
| (101) | 1.168 | none |

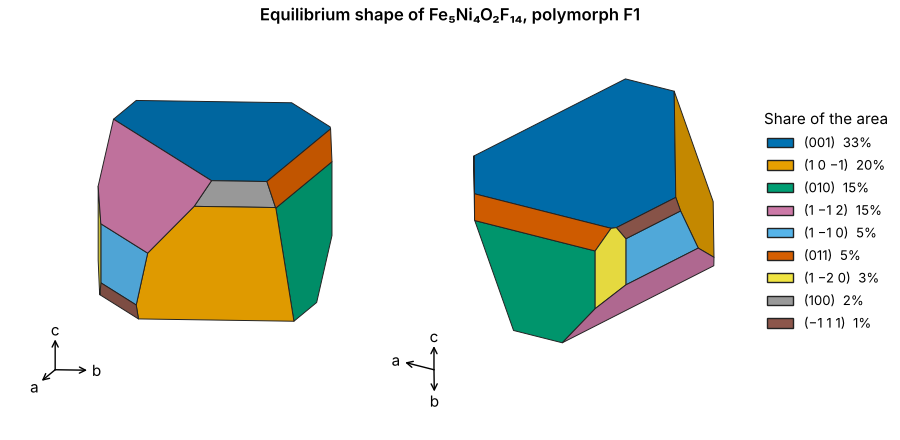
The equilibrium shape by Wulff's construction from PET-OMat's surface energies, seen from two directions. Faces that symmetry makes equal share a colour with their opposites, and the arrows are the cell's edges. It lacks (2 2 −1), (−4 2 1), which gave no usable slab.

The mean over the area is Σ share × γ = 0.792 J/m², and the faces' spread about it is 13% of that. With the distances in units of γ, the shape has an area of 12.03 and a volume of 3.179, so its shape factor A/V^(2/3) is 5.57, against (36π)^(1/3) = 4.84 for a sphere. The crystal has 11.33 Å³ an atom, so a particle whose volume is that of a cube of side L has a surface energy per atom of 49.46 meV/Å² × 5.57 × 11.33 Å³/L, which is 62 meV for 5 nm, 16 meV for 20 nm and 3 meV for 100 nm.

## Slabs in DFT

The face (001) is calculated in r²SCAN+rVV10+U, in VASP with a 600 eV cutoff. Each run starts from PET-OMat's slab. After each DFT point, the next geometry is the least of PET-OMat's energy with its slope corrected to DFT's forces, within 0.2 Å.

### The (001) face

The slab has 50 atoms in 1 repeat of the crystal, and as cut is 18.1 Å thick between its outermost atoms, with 14.1 Å of vacuum. Its surface cell is 5.854 by 5.854 Å at 115.4°, with an area of 30.95 Å², and its k-mesh is 5×5×1. The cut breaks 3 Fe–F bonds and 1 Ni–F bond in each surface cell. For speed the projectors are applied in real space, here and in the crystal's run. Its two sides differ, so a dipole correction is applied, and the energy is the mean of the two. The 18 atoms nearest the middle are held.

The crystal itself is calculated first, in a cell with the same surface vectors and a 5×5×2 mesh, so that errors of the mesh cancel. VASP printed:

```
  FREE ENERGIE OF THE ION-ELECTRON SYSTEM (eV)
  ---------------------------------------------------
  free  energy   TOTEN  =      -445.94461270 eV

  energy  without entropy=     -445.94461270  energy(sigma->0) =     -445.94461270

 POSITION                                       TOTAL-FORCE (eV/Angst)
 -----------------------------------------------------------------------------------
     -0.48151      0.18006     17.61378         0.063004     -0.010901      0.102413
     -0.12965      1.96400     15.32675        -0.050413     -0.033884     -0.017572
      1.21878      2.86301     17.68704         0.346252      0.105925     -0.041039
      1.44016      4.43027     15.28998        -0.002157      0.056387      0.099904
     -0.18488      3.91730     12.79041        -0.000348      0.038512     -0.015975
     -0.38467      2.18435     10.56484         0.063796      0.004931     -0.038287
      0.92969     -0.65907     15.44545         0.025042      0.040293      0.165406
      1.31474      4.77832      1.64477         0.049440     -0.018476     -0.097404
      1.18798      4.82255      6.06855         0.033102     -0.021707     -0.033253
     -0.19359      3.79815      8.32435        -0.001752     -0.076515      0.049877
     -3.07159      3.86233     12.99583        -0.058680      0.084888      0.066147
     -1.65226      4.71397      1.81192        -0.069827     -0.043794     -0.076972
      1.17484      1.13180      4.10467        -0.024525      0.025442     -0.000872
      2.73568      3.78010      8.60028         0.022696     -0.080690     -0.055371
      0.87259     -0.44758     10.77788         0.050361      0.000974      0.017577
     -1.57566      2.78997     17.52623         0.121952     -0.017015      0.136618
     -0.16080      3.75515      3.81111        -0.070051     -0.008549     -0.061754
     -1.73496      4.74542      6.38313         0.013050     -0.046062      0.036854
      3.95071      1.15435     12.79553        -0.099024      0.027507     -0.031084
      3.73245     -0.53880     10.53198        -0.063335     -0.033581      0.030514
      2.61434      1.93223     15.48290         0.028827     -0.058130      0.054098
     -0.36840      2.08504      1.58981        -0.239545     -0.067552      0.064668
     -0.42493      2.16104      6.08692        -0.060277      0.031067      0.081757
      4.06316      1.22620      8.32069        -0.028862      0.055294     -0.027564
      1.06928      1.16897     13.03420        -0.000090     -0.066834     -0.066449
      2.63721      2.12765      1.82855        -0.133805      0.169513     -0.221346
      2.80959      3.80915      4.08659         0.064827     -0.039547     -0.120482
      1.11484      1.24649      8.56907        -0.017437      0.044573      0.027178
      2.48225      2.10243     10.81288        -0.075978     -0.032472     -0.054143
      2.61772      0.09402     17.56127        -0.159546      0.026559     -0.043554
      4.08183      1.23095      3.83188        -0.038024      0.068260     -0.075030
      2.55454      2.19214      6.34941         0.047277      0.012912      0.027108
      1.19420      2.92815      0.61031        -0.085850      0.005731      0.231833
      1.19495      2.97788      5.09002         0.003043     -0.003611      0.027743
     -0.50304      0.33419      9.56308         0.046226      0.062766      0.017174
     -1.75403      2.99036     11.77944         0.016419      0.013979      0.023980
     -0.57355      0.33351     14.13887         0.528421     -0.318311     -0.769326
      2.45765      0.32378      2.82387         0.008262     -0.044896      0.146684
     -1.63272      0.95021     16.16939        -0.700209      0.277684      0.775669
     -0.49031      0.34000      5.08878         0.004093     -0.000866      0.038289
      1.17017      2.91750     13.98956         0.176457     -0.003751     -0.227656
      2.41878      0.34612      7.35458         0.008472      0.037038     -0.031415
     -0.07992      3.67110     16.39662        -0.009889      0.054726     -0.027636
     -3.09879      3.69416     16.62166        -0.116724     -0.061138     -0.008211
     -1.74569      2.98279      7.34959         0.012833     -0.005536     -0.064261
      5.35728      0.29574      0.61005        -0.023408     -0.030467     -0.027536
      1.16795      2.98713      9.56686        -0.007571     -0.026129      0.031090
      2.42163      0.34182     11.77792        -0.018124     -0.002242      0.025565
      1.09753      1.08459     16.65033         0.300990     -0.095047     -0.077399
      4.12701      2.97450      2.82916         0.120610      0.002743      0.033446
 -----------------------------------------------------------------------------------
    total drift:                                0.043587     -0.024941     -0.038431
```

Its 50 atoms have −445.9446 eV, or −8.91889 eV each, and its largest force is 1.081 eV/Å. Those leftover forces are taken off the slab's, and the work that they do is added back to its energy, so that only the face moves the atoms.

The slab's point 1:

```
       N       E                     dE             d eps       ncg     rms          rms(c)
DAV:   1    -0.443008131114E+03   -0.44301E+03   -0.11218E+01 35265   0.640E+01    0.409E+00
DAV:   2    -0.443175664737E+03   -0.16753E+00   -0.24158E+00 34665   0.198E+01    0.294E+00
DAV:   3    -0.443179527252E+03   -0.38625E-02   -0.49627E-01 35790   0.110E+01    0.184E+00
DAV:   4    -0.443188899029E+03   -0.93718E-02   -0.14675E-01 34425   0.478E+00    0.131E+00
DAV:   5    -0.443198179999E+03   -0.92810E-02   -0.57363E-02 35205   0.406E+00    0.741E-01
DAV:   6    -0.443205823996E+03   -0.76440E-02   -0.34311E-02 35715   0.282E+00    0.496E-01
DAV:   7    -0.443210424098E+03   -0.46001E-02   -0.12508E-02 35805   0.187E+00    0.409E-01
DAV:   8    -0.443215388683E+03   -0.49646E-02   -0.67431E-03 35505   0.167E+00    0.367E-01
DAV:   9    -0.443220520320E+03   -0.51316E-02   -0.66106E-03 35295   0.153E+00    0.332E-01
DAV:  10    -0.443230228543E+03   -0.97082E-02   -0.42412E-02 34785   0.613E+00    0.319E-01
DAV:  11    -0.443238389567E+03   -0.81610E-02   -0.28734E-02 35775   0.944E-01    0.268E-01
DAV:  12    -0.443238911635E+03   -0.52207E-03   -0.26167E-03 35580   0.468E-01    0.255E-01
DAV:  13    -0.443243663111E+03   -0.47515E-02   -0.65908E-03 34350   0.197E+00    0.238E-01
DAV:  14    -0.443247777979E+03   -0.41149E-02   -0.19486E-02 35295   0.232E+00    0.244E-01
DAV:  15    -0.443252246228E+03   -0.44682E-02   -0.12553E-02 35880   0.113E+00    0.203E-01
DAV:  16    -0.443253906467E+03   -0.16602E-02   -0.92820E-03 34560   0.151E+00    0.234E-01
DAV:  17    -0.443255998926E+03   -0.20925E-02   -0.45991E-03 34770   0.103E+00    0.176E-01
DAV:  18    -0.443257194867E+03   -0.11959E-02   -0.49113E-03 34995   0.104E+00    0.185E-01
DAV:  19    -0.443257929677E+03   -0.73481E-03   -0.72265E-03 31725   0.166E+00    0.193E-01
DAV:  20    -0.443259185796E+03   -0.12561E-02   -0.38405E-03 35490   0.841E-01    0.134E-01
DAV:  21    -0.443259345401E+03   -0.15960E-03   -0.73207E-04 27150   0.842E-01    0.113E-01
DAV:  22    -0.443259865011E+03   -0.51961E-03   -0.17727E-03 34110   0.549E-01    0.903E-02
DAV:  23    -0.443260015371E+03   -0.15036E-03   -0.52501E-04 30120   0.308E-01    0.740E-02
DAV:  24    -0.443260287965E+03   -0.27259E-03   -0.62775E-04 25050   0.543E-01    0.569E-02
DAV:  25    -0.443260471323E+03   -0.18336E-03   -0.91139E-04 34260   0.319E-01    0.703E-02
DAV:  26    -0.443260524434E+03   -0.53111E-04   -0.26072E-04 28050   0.202E-01    0.750E-02
DAV:  27    -0.443260636349E+03   -0.11191E-03   -0.19340E-04 22590   0.279E-01    0.727E-02
DAV:  28    -0.443260717379E+03   -0.81030E-04   -0.17192E-04 22110   0.246E-01    0.620E-02
DAV:  29    -0.443260785069E+03   -0.67690E-04   -0.14730E-04 22995   0.266E-01    0.452E-02
DAV:  30    -0.443260859399E+03   -0.74331E-04   -0.24095E-04 26655   0.192E-01    0.324E-02
DAV:  31    -0.443260909113E+03   -0.49714E-04   -0.14986E-04 24795   0.104E-01    0.308E-02
DAV:  32    -0.443260905999E+03    0.31142E-05   -0.19435E-05 16605   0.512E-02
   1 F= -.44326091E+03 E0= -.44326091E+03  d E =-.254282E-13  mag=    56.0000

  FREE ENERGIE OF THE ION-ELECTRON SYSTEM (eV)
  ---------------------------------------------------
  free  energy   TOTEN  =      -443.26090600 eV

  energy  without entropy=     -443.26090600  energy(sigma->0) =     -443.26090600

 dipolmoment           0.000000      0.000000     -0.048871 electrons x Angstroem

 POSITION                                       TOTAL-FORCE (eV/Angst)
 -----------------------------------------------------------------------------------
      1.56246      4.29063      9.24627         0.035147     -0.122795      0.020578
      0.17377      1.73864      9.11301         0.134537      0.078391      0.081654
      5.42057      0.12711     11.60789         0.160244     -0.042398      0.033712
      1.30266      2.74554     11.72489         0.076607      0.026237      0.023291
      3.27181      3.98278      6.81394        -0.010255      0.323358      0.353957
      1.40512      1.59686      6.54735         0.045090     -0.075046      0.390341
     -1.43598      4.44436      9.42455        -0.042666      0.102953      0.036773
      2.78606      1.83452      9.47985        -0.016130     -0.000187     -0.076774
      4.41970      2.68309     11.44876         0.002555      0.148368     -0.004717
      0.19139      5.22384     11.54585        -0.223674     -0.017209     -0.021569
      4.16078      1.07032     13.96107        -0.031637     -0.068266     -0.096333
     -0.00964      3.76361     14.01603         0.156652     -0.018095     -0.143079
      2.87691      3.69925     14.18318        -0.086505     -0.014327     -0.092170
      1.31283      1.11294     14.19981         0.045750      0.033856      0.044201
      4.36837      2.74044     16.18237        -0.061983     -0.021868     -0.060148
      2.75745      0.21624     16.20314        -0.016551      0.065359     -0.058523
      1.48521      2.79444     16.45785         0.062469     -0.032865     -0.096266
      5.70401      0.11709     16.47593        -0.039723      0.029355      0.027222
     -0.13640      3.80783     18.43981        -0.047566      0.024085      0.054468
      4.10425      1.14633     18.45818        -0.112763      0.062611      0.152639
      1.23016      1.17742     18.72067         0.086584     -0.028937      0.324499
      2.79421      3.73070     18.75440         0.083947     -0.064437      0.298305
      2.79178      0.18475     20.67397         0.006931      0.035936      0.086304
      4.37729      2.75376     20.67297         0.037403     -0.100349      0.148366
      5.74072      0.17590     21.12404        -0.085534      0.094889      0.103533
      1.46281      2.74876     21.10675        -0.035126     -0.057860      0.038476
     -0.24350      3.81938     22.87500        -0.112097      0.009104      0.202223
      4.04901      1.25252     22.93716         0.070480     -0.011004      0.025657
      2.67269      3.92953     23.52408         0.083109     -0.025383     -0.027293
      1.00078      1.25174     23.51456         0.052476     -0.052673     -0.011993
      4.19596      3.03272     25.33289        -0.213734     -0.015493     -0.213606
      2.55585      0.19334     25.20734        -0.108031      0.103758     -0.007490
      1.80416      3.00016      7.83830        -0.127879     -0.016066      0.048158
      0.53979      0.28792      7.72888        -0.593894      0.114520      0.161992
      4.44229      0.82045      9.95998        -0.232681     -0.003988      0.380702
     -0.13018      1.91343     12.98157         0.044301     -0.111229     -0.460692
     -1.37921      4.59614     15.19514         0.030573      0.021515      0.088774
      1.52639      4.61236     17.46004        -0.022386      0.015455      0.006046
     -0.12943      1.96316     17.46129        -0.025330      0.020399     -0.014112
     -1.41150      4.61683     19.75862         0.026421      0.029330     -0.175729
      1.49298      4.63538     22.05021         0.036587      0.096608     -0.147878
      2.79013      1.98321     24.42401         0.283863     -0.070196     -0.023441
      0.09527      3.47892     10.30394         0.026027      0.042039     -0.050261
      2.84304      3.61303     10.67952         0.165391     -0.171367     -0.101393
      1.21854      0.96934     10.69747         0.308856     -0.122856     -0.079018
      1.52042      4.56810     12.98132         0.164161     -0.124709     -0.647536
      2.80263      1.95978     15.20042        -0.013223     -0.020645      0.015804
      2.78383      1.96779     19.74831         0.026038     -0.023330     -0.156650
     -0.17936      1.99296     22.03716        -0.035937     -0.000047     -0.153176
     -1.42039      4.63961     24.27153         0.043105     -0.044502     -0.227826
 -----------------------------------------------------------------------------------
    total drift:                                0.008500     -0.023548      0.058134

 magnetization (x)

# of ion       s       p       d       f       tot
--------------------------------------------------
    1        0.017   0.174   0.005   0.000   0.195
    2        0.021   0.191   0.003   0.000   0.215
    3        0.022   0.192   0.003   0.000   0.217
    4        0.021   0.191   0.003   0.000   0.215
    5        0.006   0.079   0.003   0.000   0.087
    6        0.005   0.086   0.003   0.000   0.095
    7        0.009   0.078   0.002   0.000   0.088
    8        0.009   0.086   0.003   0.000   0.098
    9        0.008   0.069   0.002   0.000   0.079
   10        0.008   0.072   0.002   0.000   0.082
   11        0.008   0.072   0.002   0.000   0.083
   12        0.008   0.071   0.003   0.000   0.082
   13        0.008   0.069   0.002   0.000   0.078
   14        0.008   0.070   0.002   0.000   0.081
   15        0.008   0.073   0.003   0.000   0.084
   16        0.008   0.076   0.003   0.000   0.087
   17        0.008   0.070   0.002   0.000   0.080
   18        0.009   0.074   0.004   0.000   0.087
   19        0.009   0.074   0.003   0.000   0.086
   20        0.008   0.071   0.002   0.000   0.081
   21        0.008   0.073   0.003   0.000   0.084
   22        0.008   0.072   0.003   0.000   0.084
   23        0.008   0.074   0.003   0.000   0.086
   24        0.008   0.070   0.002   0.000   0.080
   25        0.008   0.071   0.003   0.000   0.082
   26        0.007   0.065   0.002   0.000   0.074
   27        0.008   0.075   0.002   0.000   0.085
   28        0.008   0.069   0.002   0.000   0.080
   29        0.007   0.064   0.003   0.000   0.074
   30        0.007   0.059   0.002   0.000   0.067
   31        0.005   0.071   0.002   0.000   0.078
   32        0.005   0.070   0.002   0.000   0.076
   33        0.023   0.020   3.588   0.000   3.631
   34        0.012   0.021   3.616   0.000   3.650
   35        0.013   0.034   3.602   0.001   3.649
   36        0.014   0.015   3.634   0.000   3.664
   37        0.011   0.013   3.658   0.000   3.682
   38        0.011   0.013   3.658   0.000   3.683
   39        0.011   0.013   3.658   0.000   3.683
   40        0.011   0.012   3.661   0.000   3.685
   41        0.011   0.012   3.663   0.000   3.686
   42        0.016   0.017   3.620   0.000   3.653
   43        0.005   0.008   1.741   0.000   1.754
   44        0.007   0.009   1.761   0.000   1.777
   45        0.006   0.008   1.765   0.000   1.779
   46        0.008   0.008   1.804   0.000   1.820
   47        0.006   0.006   1.810   0.000   1.822
   48        0.006   0.006   1.812   0.000   1.825
   49        0.006   0.006   1.814   0.000   1.826
   50        0.009   0.010   1.792   0.000   1.811
--------------------------------------------------
tot          0.483   3.003  50.741   0.005  54.232
```

The whole job in r²SCAN+rVV10+U, with the crystal's run, took 333 minutes on a machine with 60 CPU cores. For each point the relaxation's driver returned the following. Its force is the largest on a free atom, after the crystal's are taken off.

| Point | Energy (eV) | Work added back (eV) | Largest force (eV/Å) | Surface energy (J/m²) | Expected further fall (J/m²) | Electronic cycles |
| --- | --- | --- | --- | --- | --- | --- |
| 1 | −443.2609 | −0.2006 | 0.433 | 0.6427 | 0.0780 | 32 |

At the lowest point, γ = (E_slab + W − N e_crystal)/2A = (−443.2609 + (−0.2006) − 50 × (−8.91889))/(2 × 30.95) = 0.04012 eV/Å², or 0.643 J/m². PET-OMat gave 0.660. The largest force on a held atom is 0.68 eV/Å. No step was taken in DFT, so this is its energy at PET-OMat's geometry, and a step is expected to gain 0.0780 J/m². The crystal's run lost 1 Ni moment and is probably in a higher state, which would make this γ too low (see Limits).

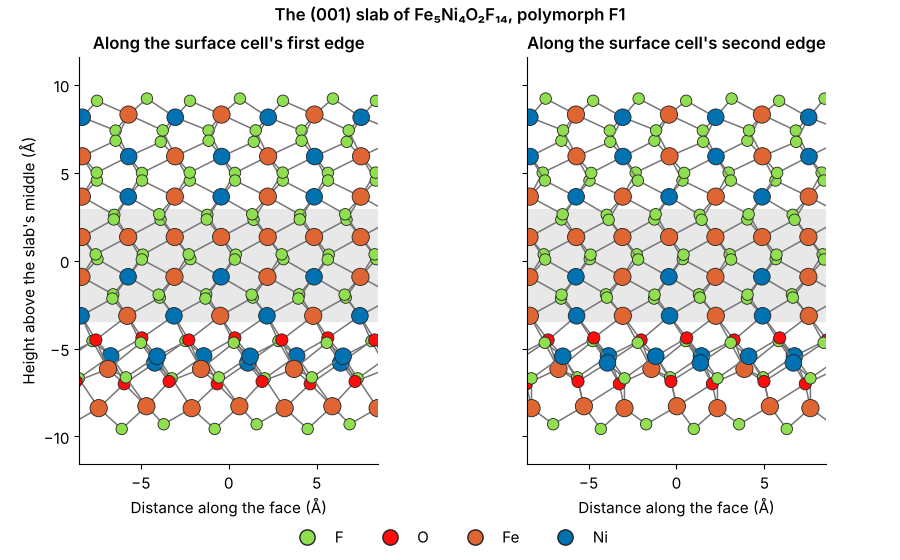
The (001) slab as PET-OMat relaxed it, seen edge on from two directions, with vacuum above and below. The grey band spans the atoms that were held where the crystal has them.

To test the thickness, the same cut is relaxed in PET-OMat with more repeats and a deeper skin of free atoms, in the cut's own symmetry. It returned:

| Atoms | Thickness (Å) | Energy (eV) | Crystal's energy per atom (eV) | γ (J/m²) |
| --- | --- | --- | --- | --- |
| 50 | 18.10 | −256.5661 | −5.182314 | 0.6600 |
| 100 | 36.39 | −516.0907 | −5.182314 | 0.5541 |
| 150 | 54.69 | −775.7806 | −5.182314 | 0.4055 |

The last repeat changes γ about as much as the one before, or more, so this test hasn't settled. The freed atoms may be relaxing as they would in the crystal, and not because of the face.

Once relaxed it has F outermost. The atom that moved most is Fe 34, by 1.21 Å. The atoms are numbered in the order of VASP's output. In the table x and y lie in the face and z is the height above the slab's middle, all in Å. The move is from the atom's place in the crystal, and a positive outward move is away from the middle. Neighbours are counted out to the bonds' cutoffs.

| Atom | x | y | z | Move | Outward | Neighbours in the crystal, as cut and relaxed |
| --- | --- | --- | --- | --- | --- | --- |
| O 1 | 1.562 | 4.291 | −6.872 | 0.220 | +0.118 | 5, 5, 4 |
| O 2 | 0.174 | 1.739 | −7.005 | 0.475 | +0.288 | 5, 5, 5 |
| O 3 | 5.421 | 0.127 | −4.511 | 0.108 | +0.080 | 5, 5, 5 |
| O 4 | 1.303 | 2.746 | −4.394 | 0.149 | +0.036 | 5, 5, 5 |
| F 5 | 3.272 | 3.983 | −9.304 | 0.566 | +0.256 | 3, 2, 2 |
| F 6 | 1.405 | 1.597 | −9.571 | 0.781 | +0.561 | 3, 2, 2 |
| F 7 | −1.436 | 4.444 | −6.694 | 0.254 | +0.095 | 4, 4, 4 |
| F 8 | 2.786 | 1.835 | −6.639 | 0.212 | +0.077 | 4, 4, 4 |
| F 9 | 4.420 | 2.683 | −4.670 | 0.234 | +0.152 | 4, 4, 4 |
| F 10 | 2.704 | −0.063 | −4.573 | 0.200 | +0.090 | 4, 4, 4 |
| F 11 | 4.161 | 1.070 | −2.157 | held |  | 3, 3, 3 |
| F 12 | −0.010 | 3.764 | −2.102 | held |  | 3, 3, 3 |
| F 13 | 2.877 | 3.699 | −1.935 | held |  | 3, 3, 3 |
| F 14 | 1.313 | 1.113 | −1.919 | held |  | 3, 3, 3 |
| F 15 | 4.368 | 2.740 | 0.064 | held |  | 3, 3, 3 |
| F 16 | 2.757 | 0.216 | 0.085 | held |  | 3, 3, 3 |
| F 17 | 1.485 | 2.794 | 0.339 | held |  | 3, 3, 3 |
| F 18 | 5.704 | 0.117 | 0.358 | held |  | 3, 3, 3 |
| F 19 | −0.136 | 3.808 | 2.321 | held |  | 3, 3, 3 |
| F 20 | 4.104 | 1.146 | 2.340 | held |  | 3, 3, 3 |
| F 21 | 1.230 | 1.177 | 2.602 | held |  | 3, 3, 3 |
| F 22 | 2.794 | 3.731 | 2.636 | held |  | 3, 3, 3 |
| F 23 | 2.792 | 0.185 | 4.556 | 0.062 | −0.018 | 3, 3, 3 |
| F 24 | 4.377 | 2.754 | 4.555 | 0.056 | −0.023 | 3, 3, 3 |
| F 25 | 5.741 | 0.176 | 5.006 | 0.215 | +0.184 | 3, 3, 3 |
| F 26 | 1.463 | 2.749 | 4.988 | 0.146 | +0.135 | 3, 3, 3 |
| F 27 | −0.243 | 3.819 | 6.757 | 0.166 | −0.028 | 3, 3, 3 |
| F 28 | 4.049 | 1.253 | 6.819 | 0.126 | +0.001 | 3, 3, 3 |
| F 29 | 2.673 | 3.930 | 7.406 | 0.445 | +0.375 | 3, 3, 3 |
| F 30 | 1.001 | 1.252 | 7.396 | 0.401 | +0.330 | 3, 3, 3 |
| F 31 | 4.196 | 3.033 | 9.214 | 0.261 | +0.171 | 3, 2, 2 |
| F 32 | 2.556 | 0.193 | 9.089 | 0.097 | +0.041 | 3, 2, 2 |
| Fe 33 | 1.804 | 3.000 | −8.280 | 0.678 | +0.225 | 6, 5, 5 |
| Fe 34 | 6.393 | 0.288 | −8.390 | 1.215 | +0.484 | 6, 5, 4 |
| Fe 35 | 4.442 | 0.820 | −6.158 | 0.382 | +0.284 | 6, 6, 6 |
| Fe 36 | −0.130 | 1.913 | −3.137 | held |  | 6, 6, 6 |
| Fe 37 | −1.379 | 4.596 | −0.923 | held |  | 6, 6, 6 |
| Fe 38 | 1.526 | 4.612 | 1.342 | held |  | 6, 6, 6 |
| Fe 39 | −0.129 | 1.963 | 1.343 | held |  | 6, 6, 6 |
| Fe 40 | −1.411 | 4.617 | 3.640 | 0.033 | +0.033 | 6, 6, 6 |
| Fe 41 | 1.493 | 4.635 | 5.932 | 0.121 | +0.116 | 6, 6, 6 |
| Fe 42 | 2.790 | 1.983 | 8.306 | 0.274 | +0.273 | 6, 5, 5 |
| Ni 43 | 0.095 | 3.479 | −5.814 | 0.309 | +0.167 | 6, 6, 6 |
| Ni 44 | 2.843 | 3.613 | −5.439 | 0.121 | +0.016 | 6, 6, 6 |
| Ni 45 | 1.219 | 0.969 | −5.421 | 0.169 | +0.027 | 6, 6, 6 |
| Ni 46 | 1.520 | 4.568 | −3.137 | held |  | 6, 6, 6 |
| Ni 47 | 2.803 | 1.960 | −0.918 | held |  | 6, 6, 6 |
| Ni 48 | 2.784 | 1.968 | 3.630 | 0.027 | +0.027 | 6, 6, 6 |
| Ni 49 | −0.179 | 1.993 | 5.919 | 0.104 | +0.099 | 6, 6, 6 |
| Ni 50 | −1.420 | 4.640 | 8.153 | 0.125 | +0.122 | 6, 5, 5 |

These are the cut slab's bonds that have an atom within 2 Å of the outermost ones, with the same pairs of atoms after relaxing.

| Bond | Count | Mean and range as cut (Å) | Relaxed (Å) |
| --- | --- | --- | --- |
| Ni–F | 6 | 2.007 (1.99 to 2.02) | 1.998 (1.93 to 2.05) |
| Fe–F | 12 | 2.104 (1.99 to 2.30) | 2.047 (1.93 to 2.24) |
| Fe–O | 4 | 2.074 (2.01 to 2.12) | 2.360 (1.93 to 3.05) |

No surface stress is taken from this slab, since a held atom is under more than 0.5 eV/Å or has lost a neighbour.

By Tersoff and Hamann's rule, an STM's current follows the density of the states between the Fermi level and the bias, at the tip. The tip is set to follow the density that those states have on average 2.5 Å above the outermost atom, or 8 times their largest near 5 Å if that is more. From VASP's partial densities the program returned:

| States | Window on the slab's zero (eV) | Levels in it | Density followed (e/Å³) | Lowest and highest tip (Å) | Corrugation (Å) |
| --- | --- | --- | --- | --- | --- |
| empty | 1.62 to 2.13 | 28 | 1.46e−05 | 1.94 and 2.96 | 1.02 |

The tip is kept between −2.0 and 5 Å. An image that rests on few levels depends on the k-mesh. A crystal with a gap would have to be doped, or be a thin film on a conductor, to be imaged.

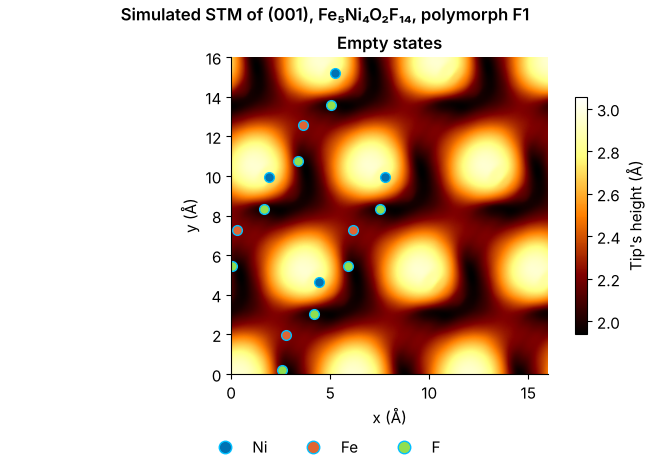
The (001) slab's upper side in a simulated constant-current STM, from its empty states within 0.5 eV of the gap. Heights are from the outermost atom, and the atoms within 1.2 Å of that are marked in the left half.

## What the slabs give

| Face | DFT (J/m²) | PET-OMat (J/m²) | Ratio | 2γ in DFT (meV/Å²) |
| --- | --- | --- | --- | --- |
| (001) | 0.643 | 0.660 | 0.97 | 80.2 |

The errors of (001) in J/m² are 0.078 for further relaxation and 0.255 for the thickness, which combine as √(0.078² + 0.255²) = 0.266. The error bars cover further relaxation and the thickness. They don't cover the mesh, any difference between the slab's and the crystal's filling of the orbitals or the functional's own error.

The least work that parts the crystal along (001) is that of making two faces, 2γ = 1.285 J/m², or less once the slab is fully relaxed. That work and the table's DFT values are measured from the crystal's run that lost a Ni moment, and so are probably too low.

## Result

The one face calculated in r²SCAN+rVV10+U, (001), has 0.64 ± 0.27 J/m², with F outermost. Its cut breaks 3 Fe–F bonds and 1 Ni–F bond in each surface cell. Making two such faces takes 2γ = 1.29 J/m², or 80 meV/Å². Both γ and 2γ are probably too low, as the crystal's run is probably in a higher state, and measured from another run γ would be about 0.87 J/m². PET-OMat gives 0.66 for it. The error bars cover further relaxation and the thickness. They don't cover the mesh, any difference between the slab's and the crystal's filling of the orbitals or the functional's own error. In PET-OMat the 12 faces run from 0.66 to 1.17 J/m².

By PET-OMat's energies the equilibrium crystal has the most area on (001) (33% of its area), (1 0 −1) (20%) and (010) (15%), with a mean of 0.79 J/m².

## Limits

The faces are clean, in vacuum and at 0 K, and have the crystal's own composition. A rearrangement that one shake missed, a reconstruction in a larger cell, another termination or adsorbed molecules could lower them. The relaxation of (001) ended with forces of up to 0.43 eV/Å. Its next step was expected to gain 0.078 J/m², and later ones could gain more. (001) has one DFT point, at PET-OMat's geometry. The two sides of (001) differ, so its energy is their mean. In the (001) slab 1 moment ended over 0.7 μB from the crystal's. F1-718, which stands for 44% of the weight at 300 K, has no slab in DFT. The shape lacks (2 2 −1) and (−4 2 1), which gave no usable slab and might take a share of it. In PET-OMat an atom moves over 2 Å on (010) and (100), which may be a reaction. DFT didn't check that, and the ranking depends on it. PET-OMat's test of the thickness didn't settle on (001), so that part of its error bar is unsure.

With the slabs' settings the crystal itself has forces of up to 1.08 eV/Å, so it is far from rest under U. No error bar covers that.

On (001) in F1-420, γ is measured from a run of the crystal that ended 0.90 eV a cell above another run of it, having lost 1 Ni moment, and so is probably in a higher state. Measured from the other run, γ in DFT would be about 0.87 J/m². The crystal's forces, and any count of changed moments, come from the higher run too.
